# Powder patterns and thermal motion: K2NaCa6Ta6Tl2CuO24, polymorph S98

DFT here is VASP in r²SCAN+rVV10.

The nominal charges in K2NaCa6Ta6Tl2CuO24 are K +1, Na +1, Ca +2, Ta +5, Tl +1, Cu +1 and O -2.

The phonons here are calculated in the learned interatomic potential that was used for the structure search.

A powder pattern is how a laboratory would recognise the phase. The lines' places follow from the cell by Bragg's law, λ = 2d sin θ, and their strengths from the structure factor F = Σ f·exp(−2π² g·U·g)·exp(2πi g·r), summed over the atoms. Here g is the reciprocal vector of length 1/d, r an atom's place, U its tensor of mean square displacements, and f its scattering strength. For X-rays f starts at the atomic number and falls with sin θ/λ, and for neutrons it's a fixed length, which doesn't grow with the atomic number. Both come from standard tables for neutral, natural atoms. The wavelength is set to λ = 1.5406 Å (copper Kα₁) throughout.

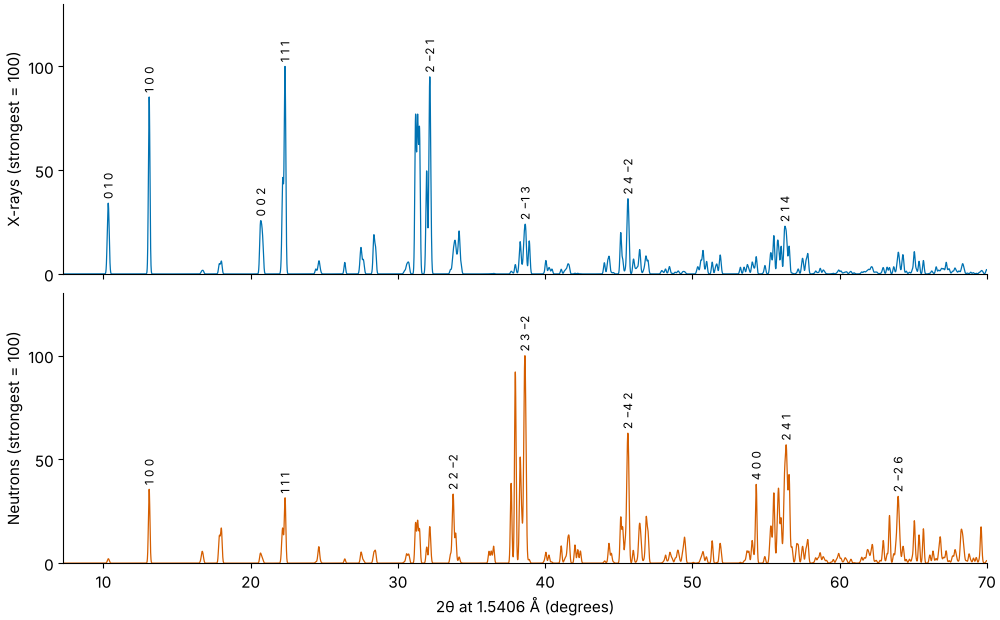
The calculated powder pattern of S98, for X-rays (top) and neutrons (bottom). Lines are given a full width of 0.12°, and some strong peaks are labelled, in the conventional cell of S98, by the reflection that adds the most at their top.

## Polymorph S98

DFT's static cell, in P1, has a = 6.717, b = 9.801 and c = 9.849 Å, with α = 119.5°, β = 90.5° and γ = 90.0°. The thermal strain comes from the learned potential's phonons in twelve strained cells. To first order it is the elastic compliance times Σ E·γ/V, where E is a mode's energy with its zero-point part, γ its Grüneisen tensor and V the volume. At 300 K that gives 0.46%, 0.39% and 0.33% along a, b and c. The cell then has a = 6.748, b = 9.839 and c = 9.882 Å, with α = 119.6°, β = 90.5° and γ = 90.0°, which is 1.1% larger in volume. The fractional coordinates are left as DFT's.

### Thermal motion

An atom of mass m has U = Σ E·e·e*/(m·ω²), averaged over the mesh's wave vectors and summed over the branches, where E is a mode's energy with its zero-point part and e the atom's part of its eigenvector. These come from the learned potential's harmonic phonons, on a mesh of 8×6×6. A finite mesh misses a little of the longest waves' motion. At 300 K the distinct sites have the following, in Å², with B = 8π²U for the mean.

| Element and Wyckoff letter | x | y | z | Least U | Middle | Greatest | Mean U | B |
| --- | --- | --- | --- | --- | --- | --- | --- | --- |
| O a | 0.4385 | 0.5528 | 0.7528 | 0.0047 | 0.0054 | 0.0067 | 0.0056 | 0.44 |
| O a | 0.4476 | 0.2474 | 0.7911 | 0.0048 | 0.0053 | 0.0079 | 0.0060 | 0.47 |
| O a | 0.4486 | 0.1955 | 0.4535 | 0.0045 | 0.0054 | 0.0065 | 0.0055 | 0.43 |
| O a | 0.2098 | 0.5604 | 0.0220 | 0.0044 | 0.0069 | 0.0131 | 0.0081 | 0.64 |
| O a | 0.8711 | 0.2879 | 0.8215 | 0.0045 | 0.0070 | 0.0085 | 0.0067 | 0.53 |
| O a | 0.8792 | 0.5510 | 0.7259 | 0.0042 | 0.0065 | 0.0066 | 0.0058 | 0.46 |
| O a | 0.2062 | 0.9796 | 0.5370 | 0.0041 | 0.0067 | 0.0156 | 0.0088 | 0.69 |
| O a | 0.2178 | 0.4508 | 0.4438 | 0.0049 | 0.0058 | 0.0155 | 0.0087 | 0.69 |
| O a | 0.8778 | 0.1568 | 0.4710 | 0.0043 | 0.0065 | 0.0186 | 0.0098 | 0.77 |
| O a | 0.8727 | 0.7768 | 0.6470 | 0.0042 | 0.0066 | 0.0124 | 0.0078 | 0.61 |
| O a | 0.8788 | 0.8713 | 0.2242 | 0.0042 | 0.0067 | 0.0153 | 0.0087 | 0.69 |
| O a | 0.8780 | 0.3411 | 0.1164 | 0.0041 | 0.0104 | 0.0137 | 0.0094 | 0.74 |
| O a | 0.6160 | 0.4820 | 0.4825 | 0.0042 | 0.0083 | 0.0125 | 0.0083 | 0.66 |
| O a | 0.6182 | 0.9754 | 0.5180 | 0.0044 | 0.0067 | 0.0128 | 0.0080 | 0.63 |
| O a | 0.6231 | 0.5307 | 0.0055 | 0.0042 | 0.0065 | 0.0112 | 0.0073 | 0.58 |
| O a | 0.4757 | 0.3438 | 0.1468 | 0.0043 | 0.0085 | 0.0135 | 0.0088 | 0.69 |
| O a | 0.4555 | 0.8523 | 0.1987 | 0.0044 | 0.0068 | 0.0115 | 0.0075 | 0.60 |
| O a | 0.4581 | 0.8031 | 0.6651 | 0.0041 | 0.0063 | 0.0123 | 0.0076 | 0.60 |
| O a | 0.2058 | 0.0421 | 0.8326 | 0.0043 | 0.0069 | 0.0104 | 0.0072 | 0.57 |
| O a | 0.6460 | 0.7885 | 0.9230 | 0.0047 | 0.0057 | 0.0066 | 0.0056 | 0.45 |
| O a | 0.6459 | 0.0802 | 0.8646 | 0.0047 | 0.0055 | 0.0071 | 0.0057 | 0.45 |
| O a | 0.2052 | 0.7918 | 0.9499 | 0.0043 | 0.0069 | 0.0079 | 0.0064 | 0.50 |
| O a | 0.6411 | 0.1247 | 0.2154 | 0.0047 | 0.0055 | 0.0089 | 0.0064 | 0.50 |
| O a | 0.2282 | 0.1570 | 0.2064 | 0.0044 | 0.0073 | 0.0084 | 0.0067 | 0.53 |
| Na a | 0.1758 | 0.3127 | 0.9790 | 0.0083 | 0.0097 | 0.0154 | 0.0112 | 0.88 |
| K a | 0.1589 | 0.3349 | 0.6627 | 0.0060 | 0.0081 | 0.0115 | 0.0086 | 0.68 |
| K a | 0.9291 | 0.0194 | 0.0163 | 0.0060 | 0.0086 | 0.0104 | 0.0083 | 0.66 |
| Ca a | 0.6621 | 0.3380 | 0.6608 | 0.0052 | 0.0054 | 0.0068 | 0.0058 | 0.46 |
| Ca a | 0.4269 | 0.9999 | 0.9965 | 0.0055 | 0.0061 | 0.0062 | 0.0059 | 0.47 |
| Ca a | 0.9150 | 0.6564 | 0.9889 | 0.0049 | 0.0054 | 0.0092 | 0.0065 | 0.51 |
| Ca a | 0.1662 | 0.6740 | 0.6790 | 0.0049 | 0.0060 | 0.0087 | 0.0065 | 0.52 |
| Ca a | 0.9140 | 0.0203 | 0.6690 | 0.0049 | 0.0060 | 0.0103 | 0.0071 | 0.56 |
| Ca a | 0.1679 | 0.0136 | 0.3265 | 0.0049 | 0.0059 | 0.0094 | 0.0068 | 0.53 |
| Cu a | 0.0271 | 0.3898 | 0.2891 | 0.0045 | 0.0141 | 0.0154 | 0.0113 | 0.89 |
| Ta a | 0.4079 | 0.0179 | 0.6862 | 0.0032 | 0.0036 | 0.0043 | 0.0037 | 0.29 |
| Ta a | 0.6721 | 0.6691 | 0.6927 | 0.0033 | 0.0037 | 0.0042 | 0.0037 | 0.29 |
| Ta a | 0.6783 | 0.0177 | 0.3397 | 0.0032 | 0.0037 | 0.0049 | 0.0039 | 0.31 |
| Ta a | 0.4361 | 0.3043 | 0.3263 | 0.0037 | 0.0039 | 0.0047 | 0.0041 | 0.32 |
| Ta a | 0.4092 | 0.6711 | 0.9841 | 0.0034 | 0.0038 | 0.0041 | 0.0037 | 0.30 |
| Ta a | 0.6737 | 0.3113 | 0.9705 | 0.0035 | 0.0038 | 0.0041 | 0.0038 | 0.30 |
| Tl a | 0.2935 | 0.6510 | 0.3155 | 0.0137 | 0.0226 | 0.0312 | 0.0225 | 1.78 |
| Tl a | 0.7672 | 0.6425 | 0.3413 | 0.0128 | 0.0244 | 0.0293 | 0.0221 | 1.75 |

| T (K) | Mean U of O | Mean U of Na | Mean U of K | Mean U of Ca | Mean U of Cu | Mean U of Ta | Mean U of Tl |
| --- | --- | --- | --- | --- | --- | --- | --- |
| 0 | 0.0032 | 0.0039 | 0.0027 | 0.0021 | 0.0022 | 0.0008 | 0.0019 |
| 100 | 0.0039 | 0.0051 | 0.0036 | 0.0029 | 0.0043 | 0.0015 | 0.0076 |
| 200 | 0.0055 | 0.0079 | 0.0059 | 0.0045 | 0.0077 | 0.0026 | 0.0149 |
| 300 | 0.0073 | 0.0112 | 0.0084 | 0.0064 | 0.0113 | 0.0038 | 0.0223 |
| 400 | 0.0094 | 0.0145 | 0.0111 | 0.0084 | 0.0150 | 0.0051 | 0.0297 |
| 600 | 0.0135 | 0.0214 | 0.0164 | 0.0124 | 0.0223 | 0.0076 | 0.0445 |
| 900 | 0.0200 | 0.0319 | 0.0244 | 0.0184 | 0.0334 | 0.0113 | 0.0668 |

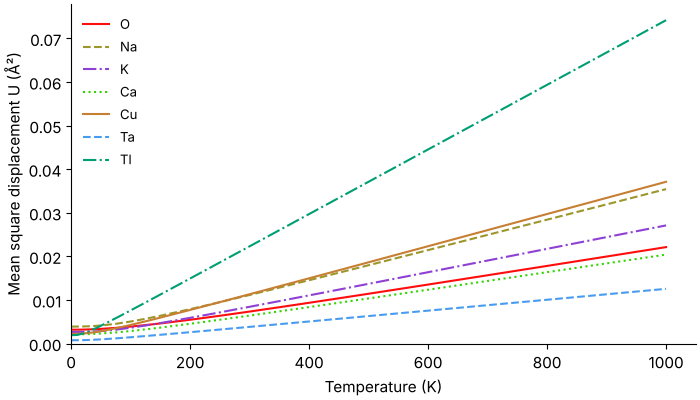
The harmonic mean square displacement along one direction in S98, averaged over directions and over each element's atoms. What remains at 0 K is zero-point motion.

### The strongest X-ray line, worked through

For 1 0 0, d = 6.7478 Å, so 2θ = 13.11° and sin θ/λ = 0.0741 per Å. Each element's sum is over its atoms in the calculated cell of 42, and holds their phases and thermal factors.

| Element | f (electrons) | Sum, real part | Imaginary part |
| --- | --- | --- | --- |
| O | 7.57 | −4.083 | −1.078 |
| Na | 10.19 | 0.447 | 0.889 |
| K | 17.51 | 1.440 | 0.409 |
| Ca | 18.26 | 1.290 | 0.302 |
| Cu | 27.87 | 0.981 | 0.169 |
| Ta | 70.48 | −3.960 | −1.190 |
| Tl | 78.55 | −0.159 | −0.032 |

Adding f times each sum gives |F| = 251.2 electrons. The line's strength is |F|² times the number of equivalent reflections, 2, times the Lorentz and polarisation factor (1 + cos²2θ)/(sin²θ·cos θ) = 150.5. Neutrons have the same form without the factor 1 + cos²2θ.

### Lines

From 2θ = 3.1° to 70°, 393 distinct reflections reach 1% of the strongest for X-rays or for neutrons. These are the 150 strongest. Reflections that overlap are listed apart.

| h k l | d (Å) | 2θ (°) | Equivalents | X-ray F (electrons) | X-ray strength (strongest = 100) | Neutron F (fm) | Neutron strength (strongest = 100) |
| --- | --- | --- | --- | --- | --- | --- | --- |
| 0 0 1 | 8.5924 | 10.29 | 2 | 82.8 | 17.7 | 3.4 | 1.2 |
| 0 1 0 | 8.5555 | 10.33 | 2 | 79.8 | 16.3 | 4.4 | 2.0 |
| 0 1 −1 | 8.5211 | 10.37 | 2 | 79.6 | 16.1 | 4.2 | 1.8 |
| 1 0 0 | 6.7478 | 13.11 | 2 | 251.2 | 100.0 | 32.7 | 68.5 |
| 0 1 1 | 4.9604 | 17.87 | 2 | 77.0 | 5.0 | 24.8 | 21.4 |
| 0 1 −2 | 4.9403 | 17.94 | 2 | 45.6 | 1.7 | 16.0 | 8.8 |
| 0 2 −1 | 4.9193 | 18.02 | 2 | 89.6 | 6.6 | 29.2 | 29.1 |
| 0 0 2 | 4.2962 | 20.66 | 2 | 195.8 | 23.9 | 17.6 | 8.1 |
| 0 2 0 | 4.2777 | 20.75 | 2 | 178.3 | 19.7 | 13.4 | 4.7 |
| 0 2 −2 | 4.2606 | 20.83 | 2 | 151.4 | 14.1 | 9.2 | 2.2 |
| −1 1 1 | 4.0142 | 22.13 | 2 | 131.1 | 9.3 | 24.0 | 13.2 |
| 1 1 −2 | 4.0031 | 22.19 | 2 | 298.0 | 47.8 | 32.9 | 24.6 |
| 1 1 1 | 3.9795 | 22.32 | 2 | 317.2 | 53.5 | 31.8 | 22.7 |
| 1 −2 1 | 3.9755 | 22.35 | 2 | 308.3 | 50.4 | 27.4 | 16.9 |
| 1 2 −1 | 3.9747 | 22.35 | 2 | 161.5 | 13.8 | 30.5 | 20.9 |
| 1 2 −2 | 3.6107 | 24.64 | 2 | 107.2 | 5.0 | 26.8 | 13.3 |
| 0 1 −3 | 3.2400 | 27.51 | 2 | 168.2 | 9.7 | 24.0 | 8.7 |
| 2 −1 0 | 3.1444 | 28.36 | 2 | 192.3 | 11.9 | 20.5 | 6.0 |
| 2 1 −1 | 3.1423 | 28.38 | 2 | 168.1 | 9.1 | 14.3 | 2.9 |
| 0 0 3 | 2.8641 | 31.20 | 2 | 580.1 | 88.0 | 55.6 | 36.7 |
| 0 3 0 | 2.8518 | 31.34 | 2 | 572.6 | 85.0 | 56.6 | 37.7 |
| 0 3 −3 | 2.8404 | 31.47 | 2 | 556.6 | 79.6 | 51.0 | 30.4 |
| −2 1 1 | 2.8016 | 31.92 | 2 | 213.4 | 11.3 | 10.1 | 1.2 |
| 2 1 −2 | 2.7977 | 31.96 | 2 | 449.4 | 50.2 | 35.2 | 14.1 |
| 2 −2 1 | 2.7826 | 32.14 | 2 | 476.1 | 55.6 | 42.2 | 20.0 |
| 2 2 −1 | 2.7821 | 32.15 | 2 | 228.8 | 12.8 | 9.8 | 1.1 |
| 2 1 1 | 2.7780 | 32.20 | 2 | 461.3 | 52.0 | 38.5 | 16.6 |
| 2 −1 2 | 2.7748 | 32.24 | 2 | 245.7 | 14.7 | 16.0 | 2.9 |
| 2 0 −2 | 2.6669 | 33.58 | 2 | 104.0 | 2.4 | 27.7 | 7.9 |
| 2 −2 0 | 2.6560 | 33.72 | 2 | 160.4 | 5.7 | 58.1 | 34.7 |
| 2 2 −2 | 2.6514 | 33.78 | 2 | 180.5 | 7.2 | 63.3 | 41.1 |
| 1 0 −3 | 2.6464 | 33.84 | 2 | 210.5 | 9.7 | 7.4 | 0.6 |
| 2 0 2 | 2.6402 | 33.93 | 2 | 121.0 | 3.2 | 49.6 | 25.0 |
| 1 −3 0 | 2.6319 | 34.04 | 2 | 184.8 | 7.4 | 10.1 | 1.0 |
| 1 3 −3 | 2.6226 | 34.16 | 2 | 252.8 | 13.7 | 18.9 | 3.6 |
| 1 3 0 | 2.6218 | 34.17 | 2 | 186.3 | 7.5 | 13.9 | 1.9 |
| 0 2 2 | 2.4802 | 36.19 | 2 | 22.6 | 0.1 | 34.7 | 10.9 |
| 0 2 −4 | 2.4702 | 36.34 | 2 | 30.3 | 0.2 | 35.1 | 11.0 |
| 0 4 −2 | 2.4596 | 36.50 | 2 | 41.1 | 0.3 | 42.0 | 15.6 |
| 0 1 3 | 2.3846 | 37.69 | 2 | 90.2 | 1.4 | 93.9 | 73.8 |
| 0 4 −1 | 2.3676 | 37.97 | 2 | 144.5 | 3.6 | 110.0 | 100.0 |
| 0 3 −4 | 2.3672 | 37.98 | 2 | 99.0 | 1.7 | 97.0 | 77.7 |
| −2 1 2 | 2.3521 | 38.23 | 2 | 148.6 | 3.7 | 31.1 | 7.9 |
| 2 1 −3 | 2.3484 | 38.30 | 2 | 45.0 | 0.3 | 51.8 | 21.8 |
| −2 2 1 | 2.3476 | 38.31 | 2 | 311.4 | 16.2 | 92.6 | 69.8 |
| 2 2 −3 | 2.3416 | 38.41 | 2 | 148.0 | 3.6 | 67.5 | 36.9 |
| 2 −3 1 | 2.3335 | 38.55 | 2 | 133.0 | 2.9 | 69.0 | 38.3 |
| 2 3 −2 | 2.3309 | 38.60 | 2 | 265.5 | 11.6 | 89.9 | 64.9 |
| 2 1 2 | 2.3290 | 38.63 | 2 | 146.9 | 3.5 | 73.9 | 43.7 |
| 2 2 1 | 2.3289 | 38.63 | 2 | 68.2 | 0.8 | 41.7 | 14.0 |
| 2 3 −1 | 2.3285 | 38.64 | 2 | 108.2 | 1.9 | 53.1 | 22.6 |
| 2 −3 2 | 2.3268 | 38.67 | 2 | 40.9 | 0.3 | 47.6 | 18.1 |
| 2 −1 3 | 2.3257 | 38.69 | 2 | 285.6 | 13.3 | 81.6 | 53.2 |
| 2 −2 3 | 2.3237 | 38.72 | 2 | 119.1 | 2.3 | 39.5 | 12.4 |
| 1 −2 4 | 2.3130 | 38.91 | 2 | 261.7 | 11.1 | 18.3 | 2.6 |
| 1 4 −2 | 2.3107 | 38.95 | 2 | 232.8 | 8.7 | 10.2 | 0.8 |
| 3 0 0 | 2.2493 | 40.05 | 2 | 214.6 | 7.0 | 34.2 | 8.8 |
| 2 0 −3 | 2.1947 | 41.09 | 2 | 136.1 | 2.7 | 47.2 | 16.0 |
| 2 3 0 | 2.1723 | 41.54 | 2 | 150.4 | 3.2 | 44.8 | 14.2 |
| 2 −3 3 | 2.1676 | 41.63 | 2 | 171.9 | 4.1 | 55.2 | 21.4 |
| 0 0 4 | 2.1481 | 42.03 | 2 | 54.0 | 0.4 | 49.4 | 16.8 |
| 0 4 0 | 2.1389 | 42.22 | 2 | 50.9 | 0.3 | 42.7 | 12.5 |
| 0 4 −4 | 2.1303 | 42.40 | 2 | 27.9 | 0.1 | 40.7 | 11.2 |
| 1 −4 0 | 2.0420 | 44.32 | 2 | 116.1 | 1.6 | 38.0 | 9.0 |
| 1 0 4 | 2.0408 | 44.35 | 2 | 119.7 | 1.7 | 34.7 | 7.6 |
| 1 4 −4 | 2.0344 | 44.50 | 2 | 75.1 | 0.7 | 37.7 | 8.9 |
| −2 2 2 | 2.0071 | 45.14 | 2 | 446.2 | 23.1 | 82.9 | 41.8 |
| 2 2 −4 | 2.0016 | 45.27 | 2 | 248.9 | 7.1 | 71.9 | 31.3 |
| 3 −2 0 | 1.9952 | 45.42 | 2 | 92.3 | 1.0 | 41.5 | 10.4 |
| 3 2 −2 | 1.9932 | 45.47 | 2 | 101.3 | 1.2 | 41.3 | 10.3 |
| 2 2 2 | 1.9897 | 45.55 | 2 | 274.6 | 8.6 | 75.2 | 33.8 |
| 2 −4 2 | 1.9877 | 45.60 | 2 | 271.4 | 8.3 | 82.0 | 40.2 |
| 2 4 −2 | 1.9873 | 45.61 | 2 | 399.5 | 18.1 | 70.2 | 29.4 |
| 2 −2 4 | 1.9847 | 45.67 | 2 | 441.9 | 22.0 | 88.6 | 46.8 |
| 3 0 2 | 1.9842 | 45.69 | 2 | 99.5 | 1.1 | 51.8 | 16.0 |
| 0 2 3 | 1.9720 | 45.99 | 2 | 229.0 | 5.8 | 43.9 | 11.4 |
| −2 1 3 | 1.9567 | 46.37 | 2 | 103.9 | 1.2 | 41.0 | 9.8 |
| 0 5 −2 | 1.9560 | 46.39 | 2 | 201.6 | 4.4 | 42.6 | 10.5 |
| 2 1 −4 | 1.9537 | 46.44 | 2 | 244.3 | 6.5 | 56.3 | 18.4 |
| −2 3 1 | 1.9506 | 46.52 | 2 | 88.3 | 0.8 | 51.9 | 15.6 |
| 2 4 −3 | 1.9372 | 46.86 | 2 | 96.7 | 1.0 | 57.6 | 18.9 |
| 2 3 1 | 1.9372 | 46.86 | 2 | 214.8 | 4.9 | 44.1 | 11.1 |
| 2 −1 4 | 1.9353 | 46.91 | 2 | 51.4 | 0.3 | 42.8 | 10.4 |
| 2 −4 3 | 1.9324 | 46.98 | 2 | 243.4 | 6.3 | 57.5 | 18.8 |
| 2 −3 4 | 1.9314 | 47.01 | 2 | 101.3 | 1.1 | 37.3 | 7.9 |
| 3 2 1 | 1.8414 | 49.46 | 2 | 55.7 | 0.3 | 40.4 | 8.5 |
| 3 0 −3 | 1.7780 | 51.35 | 2 | 277.2 | 6.6 | 65.1 | 20.7 |
| 3 3 0 | 1.7615 | 51.86 | 2 | 270.5 | 6.2 | 53.6 | 13.8 |
| 3 −3 3 | 1.7591 | 51.94 | 2 | 196.3 | 3.2 | 43.7 | 9.1 |
| 2 2 −5 | 1.7052 | 53.71 | 2 | 168.0 | 2.2 | 45.3 | 9.3 |
| 2 3 −5 | 1.7014 | 53.84 | 2 | 185.5 | 2.7 | 47.9 | 10.4 |
| 2 2 3 | 1.6954 | 54.05 | 2 | 223.5 | 3.8 | 53.6 | 12.9 |
| 4 0 0 | 1.6870 | 54.34 | 2 | 354.9 | 9.6 | 127.6 | 72.6 |
| 3 2 2 | 1.6587 | 55.34 | 2 | 237.8 | 4.1 | 41.1 | 7.3 |
| 4 0 −1 | 1.6586 | 55.35 | 2 | 206.0 | 3.1 | 62.2 | 16.7 |
| 0 3 3 | 1.6535 | 55.53 | 2 | 461.2 | 15.4 | 94.5 | 38.5 |
| 4 −1 1 | 1.6533 | 55.54 | 2 | 188.0 | 2.6 | 52.3 | 11.8 |
| 4 0 1 | 1.6521 | 55.58 | 2 | 182.9 | 2.4 | 41.9 | 7.6 |
| 0 3 −6 | 1.6468 | 55.78 | 2 | 427.1 | 13.1 | 74.5 | 23.7 |
| 2 1 −5 | 1.6446 | 55.86 | 2 | 379.6 | 10.3 | 99.9 | 42.6 |
| −3 1 3 | 1.6445 | 55.86 | 2 | 92.4 | 0.6 | 55.4 | 13.1 |
| 3 1 −4 | 1.6428 | 55.93 | 2 | 136.4 | 1.3 | 52.0 | 11.5 |
| −2 4 1 | 1.6406 | 56.01 | 2 | 207.5 | 3.1 | 63.7 | 17.3 |
| 0 6 −3 | 1.6398 | 56.04 | 2 | 420.2 | 12.5 | 75.3 | 24.1 |
| 3 3 −4 | 1.6363 | 56.17 | 2 | 22.6 | 0.0 | 50.8 | 10.9 |
| 2 4 −5 | 1.6346 | 56.23 | 2 | 355.3 | 8.9 | 74.2 | 23.3 |
| 2 −5 1 | 1.6338 | 56.26 | 2 | 372.6 | 9.8 | 79.7 | 26.8 |
| 3 −4 1 | 1.6332 | 56.28 | 2 | 52.4 | 0.2 | 51.4 | 11.1 |
| 2 1 4 | 1.6326 | 56.31 | 2 | 380.9 | 10.2 | 80.8 | 27.6 |
| 2 4 1 | 1.6310 | 56.37 | 2 | 369.4 | 9.5 | 100.8 | 42.8 |
| 2 −1 5 | 1.6305 | 56.39 | 2 | 240.3 | 4.0 | 77.3 | 25.1 |
| 2 5 −4 | 1.6299 | 56.41 | 2 | 258.2 | 4.7 | 69.7 | 20.4 |
| 2 5 −1 | 1.6289 | 56.45 | 2 | 239.2 | 4.0 | 50.5 | 10.7 |
| 3 3 1 | 1.6282 | 56.47 | 2 | 60.8 | 0.3 | 41.9 | 7.4 |
| 3 4 −1 | 1.6282 | 56.47 | 2 | 76.9 | 0.4 | 42.6 | 7.6 |
| 3 1 3 | 1.6280 | 56.48 | 2 | 54.7 | 0.2 | 61.5 | 15.8 |
| 2 −5 4 | 1.6256 | 56.57 | 2 | 372.7 | 9.6 | 94.1 | 37.0 |
| 2 −4 5 | 1.6255 | 56.57 | 2 | 217.5 | 3.3 | 55.4 | 12.9 |
| 3 −3 4 | 1.6249 | 56.60 | 2 | 157.1 | 1.7 | 60.4 | 15.3 |
| 0 2 4 | 1.6247 | 56.60 | 2 | 58.9 | 0.2 | 49.3 | 10.1 |
| 0 4 2 | 1.6217 | 56.72 | 2 | 59.4 | 0.2 | 42.8 | 7.6 |
| 0 2 −6 | 1.6200 | 56.78 | 2 | 75.4 | 0.4 | 50.7 | 10.7 |
| 0 6 −2 | 1.6121 | 57.09 | 2 | 79.6 | 0.4 | 61.0 | 15.4 |
| 0 6 −4 | 1.6093 | 57.20 | 2 | 84.1 | 0.5 | 48.9 | 9.8 |
| −4 1 1 | 1.6016 | 57.50 | 2 | 209.1 | 2.9 | 44.9 | 8.2 |
| 1 6 −3 | 1.5933 | 57.82 | 2 | 230.0 | 3.5 | 46.9 | 8.9 |
| 4 −1 2 | 1.5921 | 57.87 | 2 | 219.9 | 3.2 | 46.7 | 8.8 |
| 0 1 −6 | 1.5418 | 59.95 | 2 | 171.9 | 1.8 | 44.6 | 7.6 |
| 1 5 1 | 1.4982 | 61.88 | 2 | 136.7 | 1.1 | 46.4 | 7.8 |
| −2 2 4 | 1.4695 | 63.23 | 2 | 264.9 | 3.8 | 49.2 | 8.6 |
| −2 4 2 | 1.4662 | 63.39 | 2 | 252.6 | 3.4 | 97.3 | 33.4 |
| 2 2 −6 | 1.4659 | 63.40 | 2 | 56.5 | 0.2 | 55.7 | 10.9 |
| 2 4 2 | 1.4571 | 63.83 | 2 | 81.6 | 0.4 | 64.5 | 14.5 |
| 2 −2 6 | 1.4549 | 63.94 | 2 | 238.0 | 3.0 | 97.5 | 33.0 |
| 2 6 −4 | 1.4535 | 64.01 | 2 | 190.8 | 1.9 | 84.3 | 24.7 |
| 2 6 −2 | 1.4533 | 64.01 | 2 | 228.9 | 2.8 | 53.3 | 9.9 |
| 2 −4 6 | 1.4518 | 64.09 | 2 | 245.0 | 3.2 | 48.1 | 8.0 |
| 2 −6 4 | 1.4515 | 64.10 | 2 | 33.6 | 0.1 | 50.7 | 8.9 |
| 0 0 6 | 1.4321 | 65.08 | 2 | 401.1 | 8.2 | 99.3 | 33.4 |
| 0 6 0 | 1.4259 | 65.40 | 2 | 377.4 | 7.2 | 88.1 | 26.2 |
| 0 6 −6 | 1.4202 | 65.69 | 2 | 389.7 | 7.6 | 97.6 | 31.9 |
| 0 4 3 | 1.4118 | 66.13 | 2 | 68.9 | 0.2 | 46.7 | 7.2 |
| 0 3 −7 | 1.4079 | 66.34 | 2 | 80.2 | 0.3 | 56.7 | 10.6 |
| 0 7 −4 | 1.4003 | 66.75 | 2 | 74.1 | 0.3 | 51.7 | 8.8 |
| 2 −6 1 | 1.3988 | 66.83 | 2 | 43.3 | 0.1 | 52.7 | 9.1 |
| 0 5 2 | 1.3735 | 68.23 | 2 | 62.5 | 0.2 | 47.8 | 7.3 |
| 0 2 −7 | 1.3733 | 68.24 | 2 | 10.8 | 0.0 | 58.5 | 10.9 |
| 3 0 −5 | 1.3724 | 68.29 | 2 | 152.3 | 1.1 | 49.3 | 7.7 |
| 0 7 −5 | 1.3635 | 68.79 | 2 | 14.4 | 0.0 | 51.5 | 8.3 |
| 5 0 0 | 1.3496 | 69.61 | 2 | 179.5 | 1.4 | 103.3 | 33.0 |

## Limits

As a test, six supercells were drawn from the harmonic phonons' own distribution of displacements, with zero-point motion. This is the rms force that the harmonic constants miss in them, as a share of the whole, at the first of 100, 300 and 600 K where it passes 40%. The test's supercell is smaller than the phonons', and has harmonic constants of its own. A large share need not shift an element's mean frequency much.

| T (K) | All atoms of S98 | O | Na | K | Ca | Cu | Ta | Tl |
| --- | --- | --- | --- | --- | --- | --- | --- | --- |
| 300 | 22% | 21% | 26% | 18% | 23% | 31% | 23% | 41% |

Texture, absorption, anomalous scattering and diffuse scattering are left out. For Tl in S98 41% of the rms force isn't harmonic at 300 K, so that element's motion is rough from there. No separate long-range electric term is added to the phonons, so the splitting of longitudinal from transverse optical modes is missing at Γ and rough near it.
